# The orderings of MnVFeCl8 on framework F1

The nominal charges in MnVFeCl8 are Mn +2, V +4, Fe +2 and Cl -1. This lists ways in which its elements can be arranged on one framework, each relaxed, atoms and cell together. These energies come from a learned interatomic potential, not from DFT, and are for static structures at zero pressure.

Framework F1 was taken from state S1. In its cell of 44 atoms, V, Mn and Fe share sites, which gives 34650 arrangements. With the shared sites taken as alike it has space group Pmna, and 16 symmetry operations map the cell on itself. Symmetry leaves 2256 distinct ones, and all were relaxed.

The mean cell, in Å and degrees: a 10.063, b 10.053, c 12.174, α 65.8, β 65.8, γ 90.4
Its other atoms, in fractional coordinates:
Cl 0.733 0.245 0.760
Cl 0.268 0.255 0.740
Cl 0.505 0.017 0.739
Cl 0.497 0.483 0.758
Cl 0.876 0.126 0.989
Cl 0.618 0.367 0.501
Cl 0.623 0.875 0.512
Cl 0.384 0.133 0.998
Cl 0.115 0.866 0.011
Cl 0.241 0.255 0.241
Cl 0.387 0.135 0.488
Cl 0.995 0.009 0.259
Cl 0.758 0.244 0.261
Cl 0.131 0.381 0.002
Cl 0.868 0.119 0.499
Cl 0.004 0.490 0.242
Cl 0.232 0.746 0.758
Cl 0.768 0.755 0.741
Cl 0.003 0.518 0.741
Cl 0.996 0.982 0.759
Cl 0.377 0.627 0.989
Cl 0.117 0.868 0.503
Cl 0.124 0.372 0.512
Cl 0.883 0.633 0.997
Cl 0.616 0.363 0.012
Cl 0.741 0.754 0.240
Cl 0.884 0.636 0.488
Cl 0.495 0.508 0.260
Cl 0.258 0.744 0.259
Cl 0.631 0.882 0.001
Cl 0.368 0.619 0.499
Cl 0.505 0.991 0.240
The shared sites:
1 0.500 0.251 0.749
2 0.000 0.250 0.251
3 0.635 0.135 0.000
4 0.865 0.865 0.501
5 0.614 0.114 0.500
6 0.885 0.885 0.000
7 0.000 0.750 0.749
8 0.499 0.750 0.250
9 0.135 0.636 0.000
10 0.365 0.366 0.500
11 0.114 0.613 0.500
12 0.387 0.386 0.999

Each line gives the elements on the shared sites in that order, the space group before relaxing if it isn't P1, the number of arrangements that symmetry makes the same as this one, the relaxed volume in Å³/atom, and the energy in meV per atom above the lowest state of MnVFeCl8 that the search found. These are the 100 lowest of the 2256, in no order.

V V Mn Fe Mn V Mn V Mn Fe Fe Fe, ×16, 22.78, +8.3
V Fe V Mn Fe Mn Fe V V Mn Fe Mn, C2, ×8, 22.74, +5.5
Fe V V V Mn Mn Fe V Mn Mn Fe Fe, P-1, ×8, 22.84, +10.0
V V Mn Mn V V Fe Fe Mn Mn Fe Fe, C2, ×8, 22.83, +9.9
V V Mn Fe Mn Mn V Fe Mn V Fe Fe, ×16, 22.80, +9.5
V V V Fe Mn Fe V Mn Mn Fe Fe Mn, ×16, 22.77, +8.7
Fe V Fe V Mn Mn V Fe Mn V Mn Fe, ×16, 22.81, +10.0
Fe V Mn Mn V V Fe V Fe Mn Fe Mn, ×16, 22.81, +10.0
V V Mn Fe Mn V Mn V Fe Mn Fe Fe, ×16, 22.77, +8.9
V V Mn Fe Mn Fe Fe V V Fe Mn Mn, ×16, 22.82, +7.0
V V Mn Fe Mn V Fe V Fe Fe Mn Mn, ×16, 22.81, +6.6
V V V Mn Fe Mn Fe Fe V Mn Fe Mn, C2, ×8, 22.75, +5.5
V V Mn Fe Mn Mn Fe V Mn V Fe Fe, ×16, 22.79, +9.4
V V Mn Mn Fe Mn Fe V V Mn Fe Fe, ×16, 22.82, +6.4
V V Mn Fe Mn Fe Mn V V Mn Fe Fe, ×16, 22.77, +8.8
V Fe Mn Mn V V Fe V Mn Mn Fe Fe, Cc, ×8, 22.85, +9.8
Fe V V Fe Mn Mn Fe V V Fe Mn Mn, ×8, 22.84, +9.7
V V Mn Mn Mn V Fe V Fe Fe Fe Mn, ×16, 22.82, +9.6
V Fe Mn Mn V Mn Fe V V Mn Fe Fe, ×16, 22.81, +9.7
Fe V V Fe Mn V Fe V Mn Fe Mn Mn, ×16, 22.81, +9.6
V Fe V V Mn Mn Fe V Fe Mn Fe Mn, ×16, 22.82, +9.7
V V Mn Mn Fe V Fe V Mn Mn Fe Fe, ×16, 22.86, +6.4
V V V Mn Fe V Fe Fe Mn Mn Fe Mn, ×16, 22.81, +9.9
V V V Mn Fe Fe V Mn Mn Mn Fe Fe, ×16, 22.81, +9.8
V Fe V Mn V Mn Fe Fe V Mn Fe Mn, ×16, 22.73, +8.3
Fe V Fe Mn Fe Fe V V Mn Mn V Mn, ×16, 22.81, +7.3
V V Mn Mn Mn Mn V V Fe Fe Fe Fe, C2/m, ×4, 22.84, +5.1
Fe V V Fe V Mn Fe V Fe Mn Mn Mn, ×16, 22.81, +9.5
V Fe V Fe Mn Mn V Fe Mn Mn Fe V, Cm, ×8, 22.83, +10.0
V V V Fe Fe Mn Mn V Fe Mn Fe Mn, ×16, 22.77, +8.8
Fe V Mn Mn Mn Mn Fe V V V Fe Fe, P-1, ×8, 22.84, +9.6
Fe V Fe V Fe Fe V V Mn Mn Mn Mn, ×16, 22.84, +7.6
V Fe V Mn V Mn V Fe Mn Mn Fe Fe, ×16, 22.81, +9.7
V V V Fe Mn Fe V Fe Mn Mn Fe Mn, ×16, 22.83, +9.1
Fe V V Mn V Mn Fe V Fe Mn Fe Mn, C2, ×8, 22.74, +5.7
V V Mn Fe Mn Fe V V Mn Mn Fe Fe, ×16, 22.82, +4.1
V Fe Fe Mn V V Fe V Mn Mn Fe Mn, ×16, 22.81, +9.9
V V V Fe Mn Fe Fe V Mn Mn Fe Mn, ×16, 22.83, +9.0
Fe V Fe Mn Fe Mn V V Fe Mn V Mn, ×16, 22.76, +2.9
V V Mn Fe Mn Fe V Mn Mn V Fe Fe, ×16, 22.76, +8.2
V V Mn Fe Mn Mn V V Mn Fe Fe Fe, C2, ×8, 22.81, +7.3
V V V Fe Mn Mn Fe V Fe Fe Mn Mn, ×16, 22.85, +6.5
Fe V Fe V Mn Mn V V Mn Fe Mn Fe, ×16, 22.82, +6.7
Fe V V Fe V Fe Fe V Mn Mn Mn Mn, C2, ×8, 22.84, +9.7
Fe Fe V Mn V Fe V V Mn Mn Fe Mn, ×16, 22.80, +9.6
Fe V Fe V Fe Mn V V Fe Mn Mn Mn, ×16, 22.81, +7.0
V V V Fe Mn Mn V Fe Fe Mn Fe Mn, ×16, 22.81, +6.9
V Fe V Fe Mn Fe V V Mn Mn Fe Mn, ×16, 22.82, +9.6
V V Mn Fe Mn Mn V V Fe Mn Fe Fe, Cc, ×8, 22.82, +6.7
Fe V Fe Mn Fe Mn V Fe Mn Mn V V, ×16, 22.82, +9.7
V V V Mn Fe Mn Fe V Mn Mn Fe Fe, ×16, 22.81, +7.1
V V V Fe Mn Mn Fe Fe Mn Mn V Fe, ×16, 22.84, +9.7
V V Mn Fe Mn V Fe V Mn Mn Fe Fe, ×16, 22.81, +7.1
Fe V Mn Fe V V Fe V Mn Mn Mn Fe, ×16, 22.82, +9.6
V V Mn Fe Mn V Mn V Fe Fe Fe Mn, ×16, 22.77, +8.8
V V Mn Fe Mn Fe Mn V Mn V Fe Fe, ×16, 22.77, +8.7
Mn V Fe V Fe Mn V V Mn Fe Mn Fe, ×16, 22.77, +9.2
V V V Fe Mn Mn Fe Fe V Mn Fe Mn, ×16, 22.81, +9.8
V Fe V Fe Mn Mn Fe V V Fe Mn Mn, C2, ×8, 22.84, +9.9
Fe V Mn Mn V V Fe V Mn Mn Fe Fe, P-1, ×8, 22.85, +9.8
V Fe Mn Mn V Fe Fe V V Mn Fe Mn, ×16, 22.81, +9.2
V V V V Mn Mn Fe Fe Mn Mn Fe Fe, ×16, 22.84, +9.8
V V V Fe Fe Fe V Mn Mn Mn Fe Mn, ×16, 22.81, +10.0
V V Mn Fe Mn Mn Fe V V Mn Fe Fe, ×16, 22.82, +9.2
V V V Fe Mn Fe V Mn Mn Fe Mn Fe, ×16, 22.77, +8.3
V V V Fe Mn V Fe Fe Mn Fe Mn Mn, ×16, 22.81, +9.7
V V Mn Fe Mn V Fe V Mn Fe Mn Fe, ×16, 22.76, +2.8
Fe Fe V Mn V Mn Fe V V Mn Fe Mn, ×16, 22.72, +8.3
Fe V V Mn Fe Mn Fe V V Mn Fe Mn, ×8, 22.75, +5.4
V V Mn Fe Mn Mn Fe V V Fe Mn Fe, ×16, 22.82, +6.9
V V Mn Mn Mn V Fe V Mn Fe Fe Fe, ×16, 22.81, +7.4
V V V Fe Mn Mn Fe Fe V Fe Mn Mn, C2, ×8, 22.85, +9.7
V V Fe Mn Fe Mn V V Fe Mn Fe Mn, P2221, ×2, 22.75, 0.0
V Fe V V Mn Mn Fe V Mn Mn Fe Fe, ×16, 22.84, +9.8
V V Mn Fe Mn Fe V V Mn Fe Fe Mn, C2, ×8, 22.79, +8.7
Fe V V Fe Mn Fe V V Mn Mn Fe Mn, ×16, 22.82, +9.2
V V V Fe Mn Mn Fe V Mn Mn Fe Fe, ×16, 22.84, +7.5
V Fe V Fe V Mn V Fe Fe Mn Mn Mn, ×16, 22.81, +9.6
V V Mn Fe Mn Fe V V Fe Mn Fe Mn, C2/m, ×4, 22.80, +8.2
Fe V Mn V Fe V V Fe Mn Mn Mn Fe, ×16, 22.80, +9.8
V V Mn Fe Mn V Fe Fe Mn V Mn Fe, ×16, 22.73, +5.6
V V V Mn Mn Mn V Fe Fe Mn Fe Fe, ×16, 22.81, +9.8
V V V Mn Fe Fe Fe V Mn Mn Fe Mn, ×16, 22.82, +6.8
V Fe V Mn V Mn V Fe Fe Mn Fe Mn, C2, ×8, 22.74, +5.5
V V V Mn Fe Mn Fe V Fe Fe Mn Mn, ×16, 22.80, +7.8
V V V Fe Fe Mn Fe V Mn Mn Fe Mn, ×16, 22.80, +9.6
Fe V Mn Mn Fe V V Fe Mn Mn V Fe, P-1, ×8, 22.83, +10.0
V V V Fe Mn Mn Fe V Mn Fe Mn Fe, ×16, 22.80, +7.5
Fe V V Fe Mn Mn V V Fe Mn Fe Mn, ×16, 22.80, +7.1
V V Mn Fe Mn Mn V V Fe Fe Fe Mn, ×16, 22.82, +8.8
V V V Mn Mn Mn Fe V Fe Mn Fe Fe, ×16, 22.79, +10.0
V V V Fe Mn Fe V Fe Mn Mn Mn Fe, ×16, 22.80, +9.4
V V V Fe Fe Mn Fe V Fe Mn Mn Mn, ×16, 22.82, +7.1
V V Mn Mn Fe Fe V V Mn Mn Fe Fe, P2/c, ×2, 22.84, +3.0
V Fe V Mn V Mn Fe V Fe Mn Fe Mn, ×16, 22.75, +5.6
V V V Mn Mn Mn Fe V Mn Fe Fe Fe, ×16, 22.81, +9.9
V Fe Mn Mn Mn Mn V V Fe Fe Fe V, ×16, 22.84, +7.5
V Fe V Fe V Mn Fe V Fe Mn Mn Mn, ×16, 22.81, +9.6
V V V Mn Fe Fe Fe V Mn Fe Mn Mn, ×16, 22.81, +9.9
V V V Fe Mn Mn V Fe Mn Mn Fe Fe, ×16, 22.83, +7.4

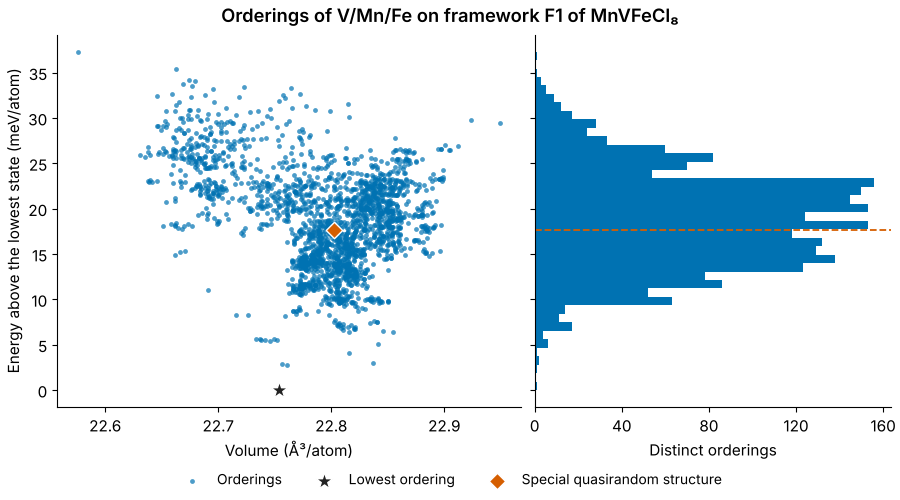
The 2,256 distinct orderings of V/Mn/Fe in the 44-atom cell of framework F1 lie from 0.0 to +37.3 meV/atom once relaxed. The special quasirandom structure lies at +17.7. The mean over all arrangements is +18.7.
